# Infrared spectrum and reflectivity: Ga3CoCl6, polymorph S1

The nominal charges in Ga3CoCl6 are Ga +1, Co +3 and Cl -1.

## The lines

A vibration absorbs infrared light if it moves charge. Its dipole p is the sum over the atoms of the Born charge times the mass-weighted eigenvector over the root of the mass. The modes are from r²SCAN+rVV10 and the Born charges from r²SCAN, both in our DFT code. A line's strength, averaged over directions, is 974.88 |p|² in km/mol of cells, with p in e/√amu. For the strongest, at 223 cm⁻¹ (E), that is 974.88 × 0.41527 = 404.8 km/mol, and the cell holds one formula unit.

| cm⁻¹ | µm | Symmetry | Strength (km/mol per formula unit) | Share of all (%) | Share along x, y, z (%) | Kinetic energy and motion |
| --- | --- | --- | --- | --- | --- | --- |
| 82.9 | 120.6 | A (∥ c) | 8.66 | 0.4 | 0 0 100 | Cl 51%, Ga 49% |
| 98.2 | 101.8 | E (⊥ c) | 2.92 | 0.1 | 50 50 0 | Ga 57%, Cl 42% |
| 109.5 | 91.4 | A (∥ c) | 2.38 | 0.1 | 0 0 100 | Cl 74%, Ga 26% |
| 123.9 | 80.7 | E (⊥ c) | 14.3 | 0.7 | 50 50 0 | Cl 69%, Ga 28% |
| 137.1 | 72.9 | E (⊥ c) | 107 | 5.3 | 50 50 0 | Cl 78%, Ga 20% |
| 141.6 | 70.6 | A (∥ c) | 118 | 5.8 | 0 0 100 | Cl 68%, Ga 32% |
| 151.3 | 66.1 | E (⊥ c) | 62.0 | 3.0 | 50 50 0 | Ga 46%, Cl 44% |
| 165.6 | 60.4 | A (∥ c) | 14.8 | 0.7 | 0 0 100 | Ga 50%, Cl 38% |
| 207.4 | 48.2 | E (⊥ c) | 248 | 12.2 | 50 50 0 | Cl 79%, Ga 21% |
| 216.4 | 46.2 | A (∥ c) | 3.75 | 0.2 | 0 0 100 | Cl 80%, Ga 18% |
| 222.8 | 44.9 | E (⊥ c) | 405 | 19.9 | 50 50 0 | Cl 80%, Ga 18%; stretches Ga–Cl |
| 229.4 | 43.6 | A (∥ c) | 209 | 10.2 | 0 0 100 | Cl 91%; stretches Ga–Cl |
| 266.3 | 37.5 | A (∥ c) | 85.7 | 4.2 | 0 0 100 | Cl 58%, Ga 25%, Co 16%; stretches Ga–Cl |
| 275.5 | 36.3 | E (⊥ c) | 203 | 10.0 | 50 50 0 | Cl 59%, Ga 24%, Co 17%; stretches Ga–Cl |
| 286.7 | 34.9 | E (⊥ c) | 196 | 9.6 | 50 50 0 | Cl 58%, Co 33%; stretches Ga–Cl and Co–Cl |
| 311.5 | 32.1 | A (∥ c) | 41.4 | 2.0 | 0 0 100 | Cl 77%; stretches Ga–Cl and Co–Cl |
| 318.3 | 31.4 | E (⊥ c) | 241 | 11.9 | 50 50 0 | Cl 47%, Ga 33%, Co 20%; stretches Ga–Cl |
| 340.5 | 29.4 | A (∥ c) | 73.0 | 3.6 | 0 0 100 | Co 46%, Ga 35%, Cl 19% |

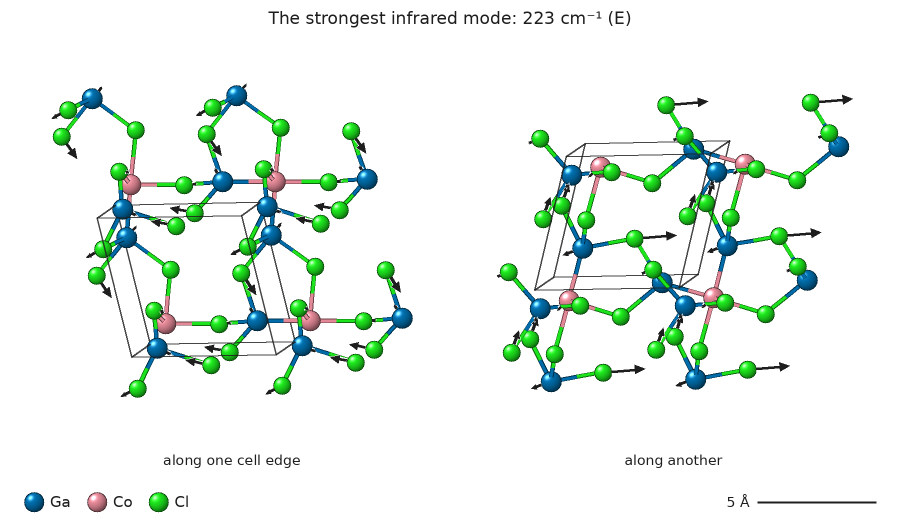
The strongest infrared mode of polymorph S1 of Ga3CoCl6, at 223 cm⁻¹ (E). Its kinetic energy and motion: Cl 80%, Ga 18%; stretches Ga–Cl. One of its partners is drawn. The arrows give the atoms' displacements, much enlarged and seen along two edges of the cell. Those under 15% of the largest are left out.

## The spectrum

A line's oscillator tensor is S(αβ) = 4π(e²/4πε₀) p(α) p(β)/V, with e²/4πε₀ = 14.400 eV Å and V = 211.97 Å³, times 521.47² to put it in cm⁻². With ε∞, from the permittivity's run, in the last row:

| cm⁻¹ | S xx | yy | zz | yz | xz | xy |
| --- | --- | --- | --- | --- | --- | --- |
| 82.9 | 0 | 0 | 2063 | 0 | 0 | 0 |
| 98.2 | 348 | 348 | 0 | 0 | 0 | 0 |
| 109.5 | 0 | 0 | 567 | 0 | 0 | 0 |
| 123.9 | 1707 | 1707 | 0 | 0 | 0 | 0 |
| 137.1 | 12793 | 12793 | 0 | 0 | 0 | 0 |
| 141.6 | 0 | 0 | 27997 | 0 | 0 | 0 |
| 151.3 | 7378 | 7378 | 0 | 0 | 0 | 0 |
| 165.6 | 0 | 0 | 3520 | 0 | 0 | 0 |
| 207.4 | 29473 | 29473 | 0 | 0 | 0 | 0 |
| 216.4 | 0 | 0 | 893 | 0 | 0 | 0 |
| 222.8 | 48200 | 48200 | 0 | 0 | 0 | 0 |
| 229.4 | 0 | 0 | 49676 | 0 | 0 | 0 |
| 266.3 | 0 | 0 | 20405 | 0 | 0 | 0 |
| 275.5 | 24191 | 24191 | 0 | 0 | 0 | 0 |
| 286.7 | 23322 | 23322 | 0 | 0 | 0 | 0 |
| 311.5 | 0 | 0 | 9863 | 0 | 0 | 0 |
| 318.3 | 28745 | 28745 | 0 | 0 | 0 | 0 |
| 340.5 | 0 | 0 | 17378 | 0 | 0 | 0 |
| ε∞ | 5.012 | 5.012 | 4.426 | 0.000 | 0.000 | 0.000 |

Each line is a damped oscillator, which adds S/(ω₀² − ω² − iγω) to ε∞. A harmonic calculation gives no γ, so for drawing and tabulating the curves it is set to 3 cm⁻¹ plus 2% of ω₀, which is a setting and not a result. The peaks' heights rest on that, and their areas don't. With the complex index N = √ε, the reflectivity at normal incidence is |(N − 1)/(N + 1)|² and the absorption coefficient is 4πω Im N, with ω in cm⁻¹. Where a line is strong enough for its longitudinal frequency to lie well above it compared with the damping, the real part of the permittivity along its polarisation is negative over much of the range between the two, so light of that polarisation is strongly reflected there (a reststrahlen band), with a peak reflectivity that depends on the assumed damping.

| cm⁻¹ | ε xx (real, imaginary) | ε yy (real, imaginary) | ε zz (real, imaginary) | Reflectivity along x, y, z (%) | Mean absorption (cm⁻¹) |
| --- | --- | --- | --- | --- | --- |
| 4 | 8.71, 0.00 | 8.71, 0.00 | 7.80, 0.00 | 24.4 24.4 22.3 | 0.0263 |
| 8 | 8.71, 0.01 | 8.71, 0.01 | 7.81, 0.01 | 24.4 24.4 22.4 | 0.105 |
| 12 | 8.72, 0.01 | 8.72, 0.01 | 7.82, 0.01 | 24.4 24.4 22.4 | 0.239 |
| 16 | 8.73, 0.01 | 8.73, 0.01 | 7.84, 0.01 | 24.4 24.4 22.4 | 0.429 |
| 20 | 8.75, 0.01 | 8.75, 0.01 | 7.86, 0.02 | 24.5 24.5 22.5 | 0.680 |
| 24 | 8.77, 0.02 | 8.77, 0.02 | 7.89, 0.02 | 24.5 24.5 22.5 | 0.995 |
| 28 | 8.79, 0.02 | 8.79, 0.02 | 7.92, 0.03 | 24.6 24.6 22.6 | 1.38 |
| 32 | 8.82, 0.02 | 8.82, 0.02 | 7.96, 0.03 | 24.6 24.6 22.7 | 1.85 |
| 36 | 8.85, 0.03 | 8.85, 0.03 | 8.01, 0.04 | 24.7 24.7 22.8 | 2.41 |
| 40 | 8.89, 0.03 | 8.89, 0.03 | 8.07, 0.04 | 24.8 24.8 23.0 | 3.08 |
| 44 | 8.93, 0.04 | 8.93, 0.04 | 8.13, 0.05 | 24.9 24.9 23.1 | 3.88 |
| 48 | 8.98, 0.04 | 8.98, 0.04 | 8.21, 0.06 | 25.0 25.0 23.3 | 4.84 |
| 52 | 9.03, 0.05 | 9.03, 0.05 | 8.31, 0.07 | 25.1 25.1 23.5 | 6.02 |
| 56 | 9.09, 0.05 | 9.09, 0.05 | 8.42, 0.09 | 25.2 25.2 23.8 | 7.49 |
| 60 | 9.16, 0.06 | 9.16, 0.06 | 8.56, 0.11 | 25.3 25.3 24.1 | 9.40 |
| 64 | 9.23, 0.06 | 9.23, 0.06 | 8.75, 0.14 | 25.5 25.5 24.5 | 12.0 |
| 68 | 9.32, 0.07 | 9.32, 0.07 | 8.99, 0.20 | 25.7 25.7 25.0 | 16.1 |
| 72 | 9.42, 0.08 | 9.42, 0.08 | 9.36, 0.31 | 25.9 25.9 25.8 | 23.4 |
| 76 | 9.53, 0.09 | 9.53, 0.09 | 10.00, 0.64 | 26.1 26.1 27.1 | 41.8 |
| 80 | 9.66, 0.11 | 9.66, 0.11 | 11.11, 2.22 | 26.3 26.3 29.6 | 123 |
| 84 | 9.82, 0.13 | 9.82, 0.13 | 6.54, 4.45 | 26.6 26.6 24.7 | 306 |
| 88 | 10.01, 0.17 | 10.01, 0.17 | 6.79, 1.05 | 27.0 27.0 20.2 | 93.4 |
| 92 | 10.27, 0.25 | 10.27, 0.25 | 7.72, 0.49 | 27.5 27.5 22.2 | 63.4 |
| 96 | 10.58, 0.57 | 10.58, 0.57 | 8.31, 0.36 | 28.1 28.1 23.6 | 95.9 |
| 100 | 10.13, 0.68 | 10.13, 0.68 | 8.82, 0.36 | 27.3 27.3 24.7 | 115 |
| 104 | 10.51, 0.37 | 10.51, 0.37 | 9.37, 0.49 | 27.9 27.9 25.8 | 83.9 |
| 108 | 10.97, 0.37 | 10.97, 0.37 | 9.83, 1.10 | 28.8 28.8 26.9 | 130 |
| 112 | 11.52, 0.47 | 11.52, 0.47 | 9.41, 0.90 | 29.7 29.7 26.0 | 134 |
| 116 | 12.25, 0.71 | 12.25, 0.71 | 10.17, 0.64 | 30.9 30.9 27.4 | 148 |
| 120 | 13.32, 1.46 | 13.32, 1.46 | 11.05, 0.74 | 32.7 32.7 29.0 | 256 |
| 124 | 12.95, 3.45 | 12.95, 3.45 | 12.17, 1.01 | 33.0 33.0 30.8 | 568 |
| 128 | 13.46, 2.48 | 13.46, 2.48 | 13.78, 1.59 | 33.2 33.2 33.3 | 475 |
| 132 | 16.46, 4.50 | 16.46, 4.50 | 16.37, 2.96 | 37.6 37.6 36.9 | 810 |
| 136 | 15.44, 14.82 | 15.44, 14.82 | 20.94, 7.30 | 44.6 44.6 42.8 | 2415 |
| 140 | 2.74, 8.70 | 2.74, 8.70 | 21.61, 26.03 | 35.0 35.0 53.6 | 3543 |
| 144 | 6.19, 3.75 | 6.19, 3.75 | -9.22, 20.49 | 22.8 22.8 64.0 | 3274 |
| 148 | 9.33, 4.94 | 9.33, 4.94 | -5.24, 6.05 | 29.4 29.4 58.6 | 2565 |
| 152 | 4.70, 8.45 | 4.70, 8.45 | -1.00, 2.74 | 33.1 33.1 33.3 | 2899 |
| 156 | 3.67, 2.94 | 3.67, 2.94 | 1.58, 1.77 | 16.5 16.5 9.0 | 1350 |
| 160 | 5.51, 1.37 | 5.51, 1.37 | 3.49, 1.76 | 17.1 17.1 12.1 | 694 |
| 164 | 6.78, 0.90 | 6.78, 0.90 | 4.41, 3.38 | 20.1 20.1 19.0 | 758 |
| 168 | 7.74, 0.73 | 7.74, 0.73 | 2.21, 2.66 | 22.3 22.3 13.9 | 740 |
| 172 | 8.56, 0.67 | 8.56, 0.67 | 3.13, 1.12 | 24.2 24.2 9.2 | 389 |
| 176 | 9.34, 0.69 | 9.34, 0.69 | 4.07, 0.70 | 25.8 25.8 11.8 | 293 |
| 180 | 10.15, 0.76 | 10.15, 0.76 | 4.79, 0.55 | 27.4 27.4 14.1 | 274 |
| 184 | 11.06, 0.90 | 11.06, 0.90 | 5.39, 0.49 | 29.0 29.0 16.0 | 289 |
| 188 | 12.15, 1.14 | 12.15, 1.14 | 5.95, 0.48 | 30.8 30.8 17.6 | 335 |
| 192 | 13.56, 1.58 | 13.56, 1.58 | 6.50, 0.50 | 33.0 33.0 19.1 | 424 |
| 196 | 15.52, 2.48 | 15.52, 2.48 | 7.08, 0.55 | 35.8 35.8 20.7 | 600 |
| 200 | 18.46, 4.67 | 18.46, 4.67 | 7.73, 0.65 | 39.7 39.7 22.3 | 1002 |
| 204 | 21.64, 11.75 | 21.64, 11.75 | 8.49, 0.81 | 45.4 45.4 24.0 | 2208 |
| 208 | 9.81, 21.16 | 9.81, 21.16 | 9.45, 1.10 | 49.8 49.8 26.1 | 4685 |
| 212 | 5.81, 10.67 | 5.81, 10.67 | 10.71, 1.67 | 37.4 37.4 28.7 | 3388 |
| 216 | 11.84, 9.82 | 11.84, 9.82 | 12.19, 2.82 | 37.9 37.9 31.6 | 2771 |
| 220 | 15.42, 20.38 | 15.42, 20.38 | 14.43, 4.42 | 49.2 49.2 35.4 | 4679 |
| 224 | -5.87, 27.17 | -5.87, 27.17 | 18.18, 9.69 | 62.6 62.6 42.1 | 8732 |
| 228 | -9.98, 10.51 | -9.98, 10.51 | 14.26, 25.33 | 67.5 67.5 52.7 | 9280 |
| 232 | -5.63, 4.68 | -5.63, 4.68 | -8.10, 19.65 | 63.8 63.8 62.5 | 8668 |
| 236 | -2.54, 2.67 | -2.54, 2.67 | -6.89, 7.34 | 51.1 51.1 62.9 | 6367 |
| 240 | -0.43, 1.81 | -0.43, 1.81 | -3.35, 3.54 | 25.7 25.7 54.2 | 4190 |
| 244 | 1.14, 1.39 | 1.14, 1.39 | -0.93, 2.18 | 7.2 7.2 33.0 | 2485 |
| 248 | 2.41, 1.19 | 2.41, 1.19 | 0.84, 1.66 | 7.2 7.2 10.4 | 1515 |
| 252 | 3.54, 1.12 | 3.54, 1.12 | 2.32, 1.57 | 10.6 10.6 8.6 | 1140 |
| 256 | 4.64, 1.19 | 4.64, 1.19 | 3.78, 1.93 | 14.3 14.3 13.4 | 1102 |
| 260 | 5.83, 1.42 | 5.83, 1.42 | 5.39, 3.30 | 18.0 18.0 20.4 | 1377 |
| 264 | 7.23, 1.97 | 7.23, 1.97 | 5.53, 7.46 | 22.0 22.0 30.8 | 2318 |
| 268 | 9.03, 3.35 | 9.03, 3.35 | -1.19, 8.25 | 27.0 27.0 42.4 | 3682 |
| 272 | 10.49, 7.24 | 10.49, 7.24 | -2.02, 3.52 | 33.7 33.7 43.0 | 4408 |
| 276 | 5.28, 11.83 | 5.28, 11.83 | -0.67, 1.72 | 39.6 39.6 30.0 | 5829 |
| 280 | 2.64, 7.99 | 2.64, 7.99 | 0.38, 1.06 | 33.4 33.4 10.0 | 4699 |
| 284 | 3.85, 9.18 | 3.85, 9.18 | 1.17, 0.77 | 35.2 35.2 2.8 | 4560 |
| 288 | -1.58, 9.96 | -1.58, 9.96 | 1.79, 0.63 | 45.8 45.8 3.3 | 6108 |
| 292 | -2.54, 4.81 | -2.54, 4.81 | 2.34, 0.59 | 45.6 45.6 5.1 | 5120 |
| 296 | -0.71, 2.62 | -0.71, 2.62 | 2.86, 0.62 | 29.9 29.9 7.2 | 3470 |
| 300 | 0.92, 1.90 | 0.92, 1.90 | 3.41, 0.78 | 11.6 11.6 9.5 | 2203 |
| 304 | 2.35, 1.81 | 2.35, 1.81 | 4.04, 1.23 | 9.8 9.8 12.5 | 1801 |
| 308 | 3.79, 2.29 | 3.79, 2.29 | 4.42, 2.47 | 14.5 14.5 16.4 | 2191 |
| 312 | 5.27, 3.94 | 5.27, 3.94 | 2.65, 3.68 | 21.8 21.8 18.7 | 3387 |
| 316 | 4.82, 8.21 | 4.82, 8.21 | 1.58, 2.08 | 32.5 32.5 11.0 | 5009 |
| 320 | -1.78, 8.79 | -1.78, 8.79 | 2.16, 1.17 | 44.9 44.9 6.5 | 6732 |
| 324 | -3.08, 4.12 | -3.08, 4.12 | 2.84, 0.93 | 50.3 50.3 7.8 | 5875 |
| 328 | -1.89, 2.04 | -1.89, 2.04 | 3.51, 1.03 | 47.8 47.8 10.3 | 4573 |
| 332 | -0.87, 1.20 | -0.87, 1.20 | 4.24, 1.55 | 38.2 38.2 13.7 | 3526 |
| 336 | -0.12, 0.80 | -0.12, 0.80 | 4.77, 3.02 | 21.4 21.4 18.6 | 2853 |
| 340 | 0.43, 0.58 | 0.43, 0.58 | 2.85, 5.31 | 6.3 6.3 25.0 | 2881 |
| 344 | 0.86, 0.44 | 0.86, 0.44 | 0.01, 3.58 | 1.5 1.5 26.2 | 2596 |
| 348 | 1.20, 0.36 | 1.20, 0.36 | 0.20, 1.67 | 0.8 0.8 16.1 | 1723 |
| 352 | 1.48, 0.29 | 1.48, 0.29 | 0.80, 0.90 | 1.3 1.3 4.8 | 1013 |
| 356 | 1.72, 0.25 | 1.72, 0.25 | 1.27, 0.56 | 2.0 2.0 1.8 | 641 |
| 360 | 1.93, 0.21 | 1.93, 0.21 | 1.62, 0.39 | 2.8 2.8 1.9 | 457 |
| 364 | 2.11, 0.18 | 2.11, 0.18 | 1.88, 0.29 | 3.5 3.5 2.7 | 353 |
| 368 | 2.26, 0.16 | 2.26, 0.16 | 2.09, 0.22 | 4.1 4.1 3.4 | 286 |
| 372 | 2.40, 0.14 | 2.40, 0.14 | 2.26, 0.18 | 4.7 4.7 4.1 | 239 |
| 376 | 2.53, 0.13 | 2.53, 0.13 | 2.40, 0.15 | 5.2 5.2 4.7 | 205 |
| 380 | 2.65, 0.12 | 2.65, 0.12 | 2.52, 0.13 | 5.7 5.7 5.2 | 179 |
| 384 | 2.75, 0.11 | 2.75, 0.11 | 2.62, 0.11 | 6.2 6.2 5.6 | 159 |
| 388 | 2.85, 0.10 | 2.85, 0.10 | 2.71, 0.10 | 6.6 6.6 6.0 | 142 |
| 392 | 2.93, 0.09 | 2.93, 0.09 | 2.79, 0.09 | 6.9 6.9 6.3 | 129 |
| 396 | 3.02, 0.08 | 3.02, 0.08 | 2.87, 0.08 | 7.3 7.3 6.6 | 117 |
| 400 | 3.09, 0.08 | 3.09, 0.08 | 2.94, 0.07 | 7.6 7.6 6.9 | 107 |
| 404 | 3.16, 0.07 | 3.16, 0.07 | 3.00, 0.06 | 7.8 7.8 7.2 | 99.0 |

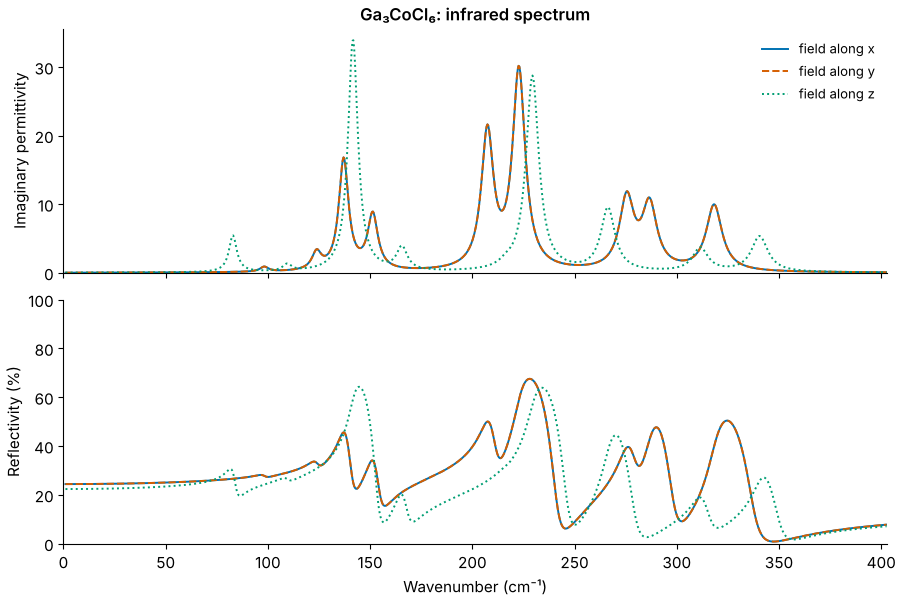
The imaginary permittivity (top) and the reflectivity at normal incidence (bottom) of polymorph S1 of Ga3CoCl6, for light polarised along each Cartesian axis. Each line has an assumed width of 3 cm⁻¹ plus 2% of its frequency.

Without damping, the widest bands of negative permittivity are 319–338 cm⁻¹ along x and y; 230–246 cm⁻¹ along z.

## Error bars

The whole strength is 2035 ± 5 km/mol per formula unit. Worked out again, it changes by 4.1 with the Born charges raised by the program's estimate of their error. With the field's response in HSE06 instead it is 2106 km/mol per formula unit, which the error bar leaves out.

The error bars are numerical, and rounded up. They leave out the functional's own error, which is usually the larger, and all effects of temperature.

## Limits

Widths are assumed. Overtones, combinations, free carriers and the shifts that a powder's grains cause are left out.
